# Isotope shifts of the vibrations: Fe3Si4Se12F, polymorph S1

The nominal charges in Fe3Si4Se12F are Fe +3, Si +4, Se -2 and F -1.

The modes are from r²SCAN+rVV10 with a Hubbard U of 4.56 eV on Fe, in our DFT code. The log of the vibrations tells of the spins and the U.

Changing an isotope changes the masses and leaves the force constants alone, so the shifts show which atoms each line belongs to. The dynamical matrix was built again from the force constants that were calculated for the vibrations at Γ, with each of the elements below in turn given another mass, and modes were paired by the overlap of their eigenvectors. A star marks a pair whose squared overlap is under 0.7, where the new mass mixes neighbouring modes and the shift means little. The masses are physical constants.

| Element | Usual mass (amu) | Substituted mass (amu) |
| --- | --- | --- |
| Si | 28.085 | 29.974 |
| Fe | 55.845 | 56.935 |
| Se | 78.971 | 81.917 |

| cm⁻¹ | Symmetry | Si's share (%), and shift with ³⁰Si (cm⁻¹) | Fe's share (%), and shift with ⁵⁷Fe (cm⁻¹) | Se's share (%), and shift with ⁸²Se (cm⁻¹) |
| --- | --- | --- | --- | --- |
| 15.3 | A″ | 12, -0.06 | 6, -0.01 | 81, -0.23 |
| 19.1 | A′ | 10, -0.06 | 9, -0.02 | 77, -0.27 |
| 23.6 | A′ | 9, -0.07 | 13, -0.03 | 77, -0.33 |
| 25.5 | A″ | 10, -0.08 | 14, -0.03 | 72, -0.34 |
| 30.4 | A′ | 11, -0.11 | 10, -0.03 | 79, -0.44 |
| 38.3 | A′ | 8, -0.11 | 6, -0.02 | 84, -0.58 |
| 41.5 | A′ | 9, -0.13 | 11, -0.05 | 75, -0.57 |
| 45.6 | A′ | 8, -0.12 | 7, -0.03 | 82, -0.68 |
| 46.8 | A″ | 0, 0.00 | 0, 0.00 | 100, -0.85 |
| 50.0 | A″ | 8, -0.14 | 16, -0.08 | 68, -0.62 |
| 56.6 | A′ | 4, -0.07 | 20, -0.11 | 74, -0.76 |
| 60.8 | A′ | 5, -0.09 | 19, -0.11 | 76, -0.84 |
| 63.5 | A′ | 1, -0.01 | 21, -0.13 | 73, -0.84 |
| 68.6 | A″ | 25, -0.56 | 0, 0.00 | 75, -0.94 |
| 70.7 | A″ | 5, -0.11 | 22, -0.15 | 64, -0.83 |
| 89.7 | A′ | 3, -0.09 | 27, -0.24 | 67, -1.10 |
| 93.0 | A″ | 10, -0.32 | 10, -0.09 | 80, -1.40 |
| 93.6 | A″ | 10, -0.29 | 6, -0.04 | 85, -1.41 |
| 97.5 | A″ | 0, -0.01 | 2, -0.02 | 97, -1.72 |
| 105.1 | A′ | 6, -0.21 | 18, -0.19 | 75, -1.44 |
| 108.0 | A″ | 1, -0.02 | 4, -0.04 | 92, -1.81 |
| 111.0 | A″ | 0, -0.01 | 4, -0.04 | 93, -1.87 |
| 112.9 | A′ | 6, -0.23 | 0, 0.00 | 93, -1.92 |
| 115.6 | A′ | 2, -0.10 | 9, -0.10 | 89, -1.87 |
| 131.4 | A′ | 13, -0.55 | 0, 0.00 | 87, -2.09 |
| 134.8 | A′ | 13, -0.60 | 0, 0.00 | 87, -2.13 |
| 136.8 | A′ | 7, -0.33 | 9, -0.12 | 73, -1.85 |
| 147.1 | A′ | 4, -0.21 | 11, -0.15 | 80, -2.14 |
| 156.1 | A′ | 7, -0.36 | 3, -0.05 | 90, -2.56 |
| 170.0 | A″ | 3, -0.17 | 1, -0.02 | 27, -0.83 |
| 171.1 | A′ | 3, -0.19 | 30, -0.54 | 65, -2.15 |
| 175.4 | A′ | 2, -0.13 | 29, -0.44 | 66, -1.98 |
| 184.0 | A′ | 0, -0.01 | 61, -1.07 | 39, -1.29 |
| 185.5 | A″ | 0, 0.00 | 65, -1.15 | 35, -1.18 |
| 192.9 | A′ | 0, -0.03 | 53, -0.98 | 47, -1.64 |
| 203.6 | A″ | 0, 0.00 | 68, -1.32 | 32, -1.15 |
| 206.6 | A′ | 0, -0.03 | 19, -0.47 | 35, -1.32 |
| 209.5 | A′ | 1, -0.04 | 37, -0.66 | 41, -1.54 |
| 214.5 | A′ | 0, -0.03 | 1, -0.02 | 98, -3.79 |
| 227.4 | A′ | 0, -0.02 | 9, -0.18 | 91, -3.74 |
| 229.2 | A″ | 0, 0.00 | 71, -1.56 | 29, -1.21 |
| 242.7 | A′ | 0, -0.04 | 0, 0.00 | 100, -4.38 |
| 250.2 | A′ | 0, -0.01 | 68, -1.62 | 31, -1.38 |
| 256.2 | A′ | 0, 0.00 | 71, -1.74 | 29, -1.34 |
| 288.4 | A′ | 29, -2.67 | 0, 0.00 | 48, -2.49 |
| 337.9 | A″ | 77, -8.33 | 0, 0.00 | 23, -1.38 |
| 344.1 | A″ | 75, -8.27 | 0, 0.00 | 25, -1.53 |
| 344.9 | A′ | 80, -8.82 | 0, 0.00 | 20, -1.22 |
| 352.5 | A″ | 77, -8.63 | 0, 0.00 | 23, -1.47 |
| 359.5 | A″ | 78, -8.94 | 0, 0.00 | 21, -1.38 |
| 418.1 | A′ | 81, -10.79 | 0, -0.01 | 19, -1.41 |
| 435.0 | A′ | 78, -10.80 | 0, 0.00 | 22, -1.74 |
| 455.2 | A′ | 83, -12.02 | 0, -0.01 | 17, -1.39 |
| 487.0 | A′ | 84, -13.02 | 0, -0.01 | 15, -1.35 |
| 497.4 | A′ | 84, -13.36 | 0, -0.01 | 15, -1.34 |
| 513.0 | A′ | 86, -14.15 | 0, 0.00 | 13, -1.24 |
| 874.3 | A′ | 43, -11.94 | 0, 0.00 | 0, -0.02 |

For a small change of mass, or a mode that the element dominates, and unless the mode mixes with a near one of its own symmetry, a shift is close to ω[√(1 − s(1 − m/m′)) − 1], where m and m′ are the two masses and s is the element's share of the kinetic energy. That is exact for a diatomic molecule, and for any mode to first order in the change of mass. For the mode at 513 cm⁻¹ (A′) with ³⁰Si that is 513.0 × [√(1 − 0.864 × 0.0630) − 1] = -14.16 cm⁻¹, against -14.15 from the whole matrix. The shifts are harmonic, and leave out the change of volume and the disorder of a mixture of isotopes.

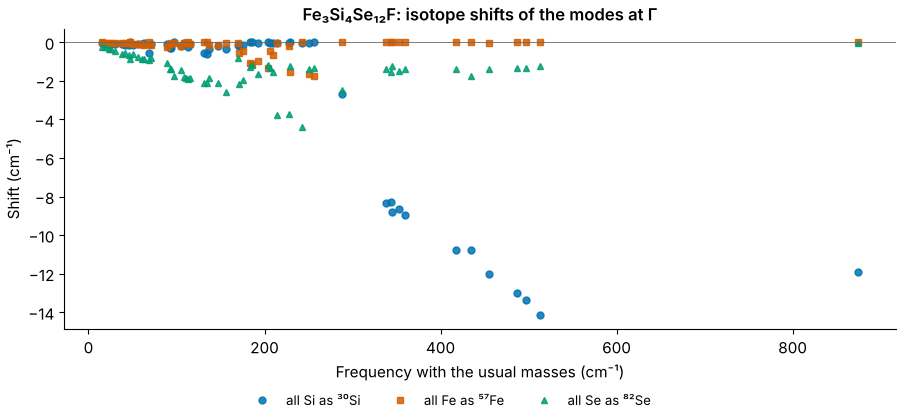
How far each real mode at Γ of polymorph S1 of Fe3Si4Se12F moves when all atoms of one element are given another isotope's mass.
